# Inelastic neutron scattering: NaB4SbF16, polymorph S81

The nominal charges in NaB4SbF16 are Na +1, B +3, Sb +3 and F -1.

The phonons here are calculated in the learned interatomic potential that was used for the structure search.

A neutron that creates a phonon loses that phonon's energy, so the scattering at each momentum transfer Q maps the spectrum. For one mode of angular frequency ω and eigenvector e, the strength is |Σ b·exp(−Q·U·Q/2)·(Q·e)/√m|²·(n + 1)·ħ/(2ω). Σ runs over the primitive cell's N atoms, b is the natural element's coherent scattering length in pymatgen's table, U the atom's mean square displacement, m its mass and n the mode's occupation. The dynamical matrix is taken at Q with the atoms' positions in its phases, so e already holds the phase factor through which the atoms interfere. S(Q, E) is the sum of the strengths in an energy bin, averaged over the directions of Q, and divided by N and by the bin's width. Modes under 0.1 THz are left out.

## Polymorph S81

The phonons are the learned potential's, from a supercell of 3300 atoms. In each of 40 shells of Q, 0.25 1/Å thick, 100 vectors were drawn at random. The table gives S(Q, E) in thousandths of fm² per meV and atom, averaged over ranges of Q in 1/Å. Empty rows are skipped. Below the optical modes the scattering comes from few of the vectors, and is the least sure. Warming fills the low modes, but its thermal factor also weakens every one-phonon line, so the warm spectrum can lie under the cold one at high energies.

| Energy (meV) | 20 K, Q 0 to 2 | 20 K, Q 2 to 4 | 20 K, Q 4 to 6 | 20 K, Q 6 to 8 | 20 K, Q 8 to 10 | 300 K, Q 2 to 10 |
| --- | --- | --- | --- | --- | --- | --- |
| 0.0 to 2.6 | 3.6 | 14.3 | 30.3 | 80.3 | 92.5 | 152.7 |
| 2.6 to 5.2 | 9.6 | 92.1 | 253.9 | 369.0 | 533.5 | 480.6 |
| 5.2 to 7.8 | 12.7 | 101.9 | 255.8 | 414.2 | 586.0 | 350.4 |
| 7.8 to 10.5 | 11.7 | 81.0 | 208.8 | 322.6 | 473.1 | 222.2 |
| 10.5 to 13.1 | 8.3 | 58.8 | 147.3 | 231.2 | 326.7 | 135.5 |
| 13.1 to 15.7 | 5.6 | 36.1 | 88.5 | 144.2 | 206.9 | 78.3 |
| 15.7 to 18.3 | 3.5 | 23.5 | 57.3 | 88.8 | 127.5 | 45.4 |
| 18.3 to 20.9 | 2.5 | 16.8 | 39.4 | 65.5 | 90.5 | 30.4 |
| 20.9 to 23.5 | 2.7 | 15.1 | 33.8 | 59.2 | 80.8 | 25.7 |
| 23.5 to 26.2 | 1.4 | 7.9 | 18.9 | 33.2 | 48.2 | 15.0 |
| 26.2 to 28.8 | 0.7 | 4.3 | 10.1 | 19.8 | 27.5 | 8.3 |
| 28.8 to 31.4 | 1.6 | 8.2 | 19.9 | 32.6 | 46.8 | 11.0 |
| 31.4 to 34.0 | 0.7 | 3.1 | 7.3 | 11.2 | 17.5 | 4.0 |
| 34.0 to 36.6 | 1.6 | 9.5 | 26.6 | 41.2 | 56.1 | 11.3 |
| 39.2 to 41.8 | 0.2 | 2.2 | 5.5 | 9.1 | 10.9 | 2.2 |
| 41.8 to 44.5 | 1.4 | 7.4 | 20.7 | 34.7 | 41.1 | 7.4 |
| 44.5 to 47.1 | 1.3 | 5.4 | 14.7 | 24.5 | 30.0 | 5.0 |
| 47.1 to 49.7 | 0.6 | 3.3 | 9.0 | 14.6 | 19.2 | 3.4 |
| 49.7 to 52.3 | 0.7 | 3.1 | 9.1 | 14.3 | 17.7 | 3.6 |
| 52.3 to 54.9 | 0.0 | 0.5 | 0.7 | 1.8 | 2.3 | 0.5 |
| 54.9 to 57.5 | 0.7 | 3.5 | 6.0 | 14.5 | 16.7 | 3.9 |
| 57.5 to 60.1 | 0.4 | 2.1 | 9.1 | 12.3 | 16.4 | 3.0 |
| 60.1 to 62.8 | 0.7 | 3.6 | 18.9 | 24.6 | 32.6 | 6.3 |
| 62.8 to 65.4 | 1.6 | 8.3 | 37.1 | 51.9 | 70.8 | 12.9 |
| 65.4 to 68.0 | 0.4 | 2.4 | 8.4 | 12.2 | 18.5 | 3.6 |
| 68.0 to 70.6 | 0.6 | 3.0 | 12.4 | 17.8 | 25.6 | 4.9 |
| 70.6 to 73.2 | 0.1 | 1.5 | 8.9 | 10.3 | 16.9 | 3.5 |
| 73.2 to 75.8 | 0.0 | 0.2 | 0.7 | 0.9 | 1.8 | 0.3 |
| 78.5 to 81.1 | 0.3 | 1.6 | 7.0 | 9.6 | 15.1 | 3.0 |
| 81.1 to 83.7 | 0.0 | 0.3 | 1.2 | 1.8 | 2.7 | 0.6 |
| 83.7 to 86.3 | 0.3 | 1.8 | 5.0 | 8.7 | 12.7 | 3.0 |
| 88.9 to 91.5 | 0.4 | 1.7 | 4.9 | 8.8 | 9.7 | 2.4 |
| 91.5 to 94.1 | 0.7 | 1.9 | 6.9 | 11.6 | 13.8 | 2.9 |
| 102.0 to 104.6 | 0.4 | 0.9 | 3.2 | 5.3 | 6.2 | 1.3 |
| 104.6 to 107.2 | 0.2 | 0.4 | 1.7 | 2.8 | 3.9 | 0.7 |
| 107.2 to 109.8 | 0.4 | 1.9 | 4.9 | 8.8 | 11.8 | 2.5 |
| 109.8 to 112.4 | 0.2 | 1.3 | 3.3 | 5.2 | 6.8 | 1.7 |
| 112.4 to 115.1 | 0.1 | 0.8 | 1.5 | 3.6 | 4.3 | 1.0 |
| 115.1 to 117.7 | 0.0 | 0.1 | 0.2 | 0.4 | 0.5 | 0.1 |
| 120.3 to 122.9 | 0.1 | 0.5 | 0.7 | 1.7 | 2.4 | 0.5 |
| 122.9 to 125.5 | 0.2 | 2.1 | 3.7 | 8.1 | 10.5 | 2.5 |
| 133.4 to 136.0 | 0.1 | 1.4 | 1.9 | 4.2 | 5.8 | 1.4 |
| 136.0 to 138.6 | 0.1 | 1.7 | 2.4 | 5.5 | 7.2 | 1.6 |
| 138.6 to 141.2 | 0.2 | 2.2 | 3.1 | 7.4 | 9.2 | 2.0 |
| 141.2 to 143.8 | 0.0 | 0.1 | 0.2 | 0.4 | 0.5 | 0.1 |
| 149.1 to 151.7 | 0.2 | 2.6 | 3.6 | 8.5 | 11.4 | 2.4 |
| 151.7 to 154.3 | 0.2 | 2.6 | 3.4 | 8.1 | 11.7 | 2.5 |
| 154.3 to 156.9 | 0.2 | 2.7 | 3.7 | 8.6 | 11.9 | 2.5 |
| 156.9 to 159.5 | 0.2 | 2.0 | 2.5 | 5.7 | 8.4 | 1.8 |
| 159.5 to 162.1 | 0.2 | 2.5 | 3.1 | 8.1 | 10.8 | 2.4 |
| 162.1 to 164.8 | 0.1 | 0.8 | 1.1 | 2.6 | 3.6 | 0.8 |
| 164.8 to 167.4 | 0.1 | 1.4 | 1.6 | 4.0 | 6.2 | 1.3 |
| 167.4 to 170.0 | 0.0 | 0.2 | 0.2 | 0.5 | 0.7 | 0.2 |

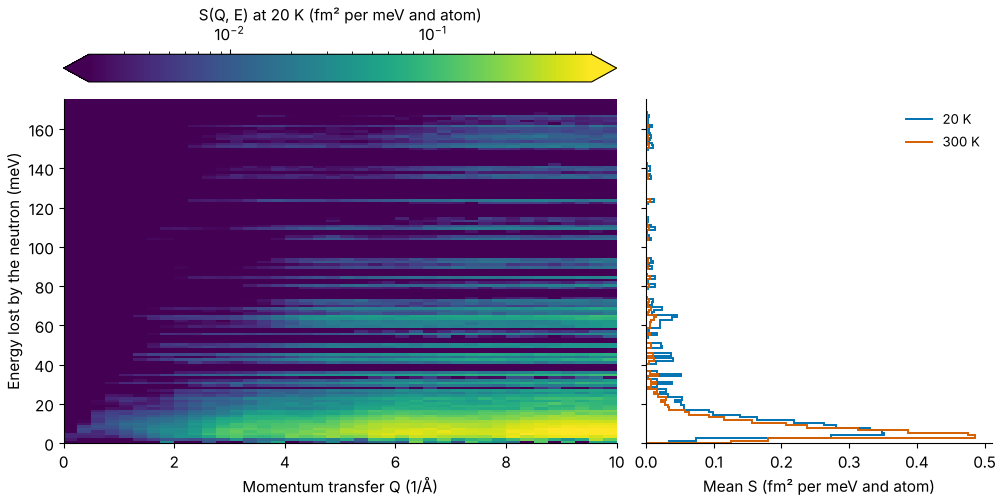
The coherent one-phonon scattering by a powder of S81 at 20 K (left, on a logarithmic scale), and its mean over Q from 2 to 10 1/Å at two temperatures (right). The speckle comes from sampling 100 vectors in each shell of Q.

These are the peaks of the mean spectrum at 20 K. A peak is a bin, 1.31 meV wide, that stands over three combined standard errors above the dip between it and any higher one. The search starts after the first bin that lies wholly above 0.1 THz, and at most the ten highest are listed.

| Energy (meV) | THz | S (fm² per meV and atom) | Standard error of S over ten batches of directions |
| --- | --- | --- | --- |
| 4.6 | 1.11 | 0.3518 | ±0.0076 |
| 22.9 | 5.53 | 0.0524 | ±0.0013 |
| 26.8 | 6.48 | 0.0292 | ±0.0009 |
| 30.7 | 7.43 | 0.0383 | ±0.0013 |
| 34.7 | 8.38 | 0.0510 | ±0.0010 |
| 42.5 | 10.28 | 0.0393 | ±0.0006 |
| 45.1 | 10.91 | 0.0373 | ±0.0007 |
| 49.0 | 11.86 | 0.0231 | ±0.0006 |
| 64.7 | 15.65 | 0.0451 | ±0.0007 |
| 68.6 | 16.60 | 0.0241 | ±0.0003 |

## Limits

As a test, six supercells were drawn from the harmonic phonons' own distribution of displacements, with zero-point motion. This is the rms force that the harmonic constants miss in them, as a share of the whole, at the first of 100, 300 and 600 K where it passes 40%. The test's supercell is smaller than the phonons', and has harmonic constants of its own. A large share need not shift an element's mean frequency much.

| T (K) | All atoms of S81 | B | F | Na | Sb |
| --- | --- | --- | --- | --- | --- |
| 300 | 51% | 34% | 60% | 49% | 43% |

The bars cover the sampling alone. Incoherent scattering, absorption, scattering by several phonons and the modes' widths are left out, as is which Q and E an instrument can reach. With the force constants interpolated between the supercell's own wave vectors, S81 has imaginary modes down to 0.08i THz, which are left out of any sum that meets them. At q = (−2/13, −2/13, −1/13) in the conventional cell's reciprocal axes, interpolation gives 0.08i THz, and a supercell that holds that wave vector gives 0.40 THz. So that mode is an artefact of the interpolation. In S81 51% of the rms force at 300 K isn't harmonic, so its values at that temperature and above are rough. No separate long-range electric term is added to the phonons, so the splitting of longitudinal from transverse optical modes is missing at Γ and rough near it. Neutrons are strongly absorbed by natural B, and that absorption is left out.
